# The melt: density, structure, diffusion and viscosity: KRb4Mg9Au4H27, polymorph F1

The nominal charges in KRb4Mg9Au4H27 are K +1, Rb +1, Mg +2, Au +1 and H -1.

Classical molecular dynamics of the melt in a learned interatomic potential, with diffusion from mean squared displacements and viscosity from the Green–Kubo relation. A melt has no memory of a polymorph, so this holds for the composition. The box holds 360 atoms for 41 ps, so the melt cannot part into two liquids or lose a gas as a real one might, and diffusion in so small a box is somewhat too slow. The nuclei are classical, and the potential has no explicit electrons.

A box of 360 atoms was melted at 1033 K and drawn out into a cube. Copies were run at 1.05, 1.2 and 1.35 times 730 K, from which a slab of polymorph F1 showed signs of melting beside its melt in the runs on the crystal. The melting point may lie well below that. Each settled for 6 ps and was measured for 10 ps at zero pressure, and then ran for 25 ps at its mean volume with a weak thermostat. The time step was 0.8 fs.

A run is left out if it swelled to over 2.5 times the volume of the crystal at rest, as when something boils off, or if its volume drifted steadily by over 6% from the first three tenths of the measured stretch to the last three. So is any run hotter than one that swelled.

| T (K) | Volume over the crystal's | Drift (%) | Kept |
| --- | --- | --- | --- |
| 770 | 1.20 ± 0.02 | 2.2 | yes |
| 880 | 1.24 ± 0.01 | -1.7 | yes |
| 990 | 1.30 ± 0.01 | 1.0 | yes |

## Density and heat capacity

The enthalpy is measured from the crystal at rest, whose volume is 14.77 Å³ per atom. Errors are from five blocks, and are doubled, since a melt's blocks are correlated. The density is 1.66054 × 31.440/V, where 31.440 is the mean atomic mass.

| T set (K) | T found (K) | Enthalpy (meV/atom) | V (Å³/atom) | Density (g/cm³) |
| --- | --- | --- | --- | --- |
| 770 | 761 | 262.7 ± 4.2 | 17.75 ± 0.24 | 2.941 ± 0.040 |
| 880 | 875 | 300.2 ± 6.3 | 18.24 ± 0.16 | 2.862 ± 0.025 |
| 990 | 1001 | 349.0 ± 1.2 | 19.22 ± 0.09 | 2.717 ± 0.013 |

A melt that is still settling, or boiling, shows a drift. These are successive tenths of each measured stretch, as the enthalpy and V.

| Tenth | 770 K | 880 K | 990 K |
| --- | --- | --- | --- |
| 1 | 269.4, 17.65 | 304.0, 18.54 | 342.9, 19.29 |
| 2 | 266.5, 17.74 | 304.4, 18.55 | 357.5, 19.09 |
| 3 | 265.5, 17.34 | 295.9, 18.29 | 353.8, 18.75 |
| 4 | 262.3, 17.31 | 294.0, 18.06 | 346.7, 19.43 |
| 5 | 262.2, 17.72 | 295.3, 18.14 | 346.5, 19.49 |
| 6 | 253.0, 17.97 | 293.3, 18.16 | 347.7, 19.24 |
| 7 | 254.1, 17.90 | 294.3, 18.22 | 347.3, 19.17 |
| 8 | 261.7, 18.20 | 299.5, 18.18 | 350.2, 19.16 |
| 9 | 266.9, 17.77 | 307.4, 17.90 | 348.3, 19.18 |
| 10 | 264.9, 17.92 | 314.1, 18.35 | 348.8, 19.35 |

A straight line's slope is Σ (T − T̄) y / Σ (T − T̄)², with the temperatures found, and its error is from the points' errors or their scatter, whichever is larger. With y = ln V the expansion is 9.56/28824 = 332 ± 59 × 10⁻⁶/K, and with y the enthalpy the heat capacity is 10381/28824 = 0.3602 meV/K per atom, or 4.18 ± 0.21 k.

## Structure

g(r) is the density of one element's atoms at a distance r from another's, over their mean density. It was gathered in steps of 0.05 Å, and is printed in steps of 0.1 Å from the first that isn't empty.

At 770 K:

| r (Å) | H–H | H–Mg | H–K | H–Rb | H–Au | Mg–Mg | Mg–K | Mg–Rb | Mg–Au | K–K | K–Rb | K–Au | Rb–Rb | Rb–Au | Au–Au |
| --- | --- | --- | --- | --- | --- | --- | --- | --- | --- | --- | --- | --- | --- | --- | --- |
| 1.45 | 0 | 0 | 0 | 0 | 0.29 | 0 | 0 | 0 | 0 | 0 | 0 | 0 | 0 | 0 | 0 |
| 1.55 | 0 | 0.13 | 0 | 0 | 3.88 | 0 | 0 | 0 | 0 | 0 | 0 | 0 | 0 | 0 | 0 |
| 1.65 | 0 | 1.52 | 0 | 0 | 8.63 | 0 | 0 | 0 | 0 | 0 | 0 | 0 | 0 | 0 | 0 |
| 1.75 | 0 | 4.87 | 0 | 0 | 4.49 | 0 | 0 | 0 | 0 | 0 | 0 | 0 | 0 | 0 | 0 |
| 1.85 | 0.01 | 7.31 | 0 | 0 | 1.42 | 0 | 0 | 0 | 0 | 0 | 0 | 0 | 0 | 0 | 0 |
| 1.95 | 0.03 | 6.10 | 0 | 0 | 0.50 | 0 | 0 | 0 | 0 | 0 | 0 | 0 | 0 | 0 | 0 |
| 2.05 | 0.07 | 4.02 | 0.03 | 0 | 0.32 | 0 | 0 | 0 | 0 | 0 | 0 | 0 | 0 | 0 | 0 |
| 2.15 | 0.19 | 2.43 | 0.15 | 0.01 | 0.20 | 0 | 0 | 0 | 0 | 0 | 0 | 0 | 0 | 0 | 0 |
| 2.25 | 0.39 | 1.55 | 0.37 | 0.05 | 0.18 | 0 | 0 | 0 | 0 | 0 | 0 | 0 | 0 | 0 | 0 |
| 2.35 | 0.72 | 0.95 | 0.84 | 0.23 | 0.18 | 0 | 0 | 0 | 0.04 | 0 | 0 | 0 | 0 | 0 | 0 |
| 2.45 | 1.13 | 0.67 | 1.59 | 0.57 | 0.18 | 0.01 | 0 | 0 | 0.27 | 0 | 0 | 0 | 0 | 0 | 0 |
| 2.55 | 1.51 | 0.56 | 1.93 | 1.05 | 0.21 | 0.03 | 0 | 0 | 0.96 | 0 | 0 | 0 | 0 | 0 | 0 |
| 2.65 | 1.87 | 0.46 | 1.88 | 1.41 | 0.24 | 0.22 | 0 | 0 | 1.73 | 0 | 0 | 0 | 0 | 0 | 0.18 |
| 2.75 | 1.99 | 0.42 | 1.99 | 1.79 | 0.24 | 0.68 | 0 | 0 | 2.05 | 0 | 0 | 0 | 0 | 0 | 0.31 |
| 2.85 | 2.00 | 0.40 | 2.03 | 1.93 | 0.33 | 1.54 | 0 | 0 | 1.90 | 0 | 0 | 0.27 | 0 | 0.02 | 0.73 |
| 2.95 | 1.94 | 0.43 | 1.76 | 1.82 | 0.42 | 2.24 | 0.03 | 0 | 1.47 | 0 | 0 | 0.36 | 0.02 | 0.27 | 0.93 |
| 3.05 | 1.77 | 0.45 | 1.35 | 1.68 | 0.48 | 2.87 | 0.04 | 0.04 | 1.15 | 0 | 0 | 1.73 | 0 | 0.56 | 1.17 |
| 3.15 | 1.70 | 0.53 | 1.32 | 1.45 | 0.58 | 3.14 | 0.34 | 0.07 | 0.92 | 0.26 | 0.03 | 2.10 | 0 | 1.39 | 1.23 |
| 3.25 | 1.51 | 0.60 | 1.13 | 1.30 | 0.60 | 3.43 | 0.48 | 0.14 | 0.84 | 0 | 0.12 | 2.95 | 0.05 | 1.79 | 1.12 |
| 3.35 | 1.26 | 0.72 | 0.96 | 1.24 | 0.79 | 3.28 | 0.96 | 0.39 | 0.71 | 0.23 | 0.17 | 3.14 | 0.03 | 2.75 | 0.84 |
| 3.45 | 1.05 | 0.78 | 0.80 | 1.10 | 0.82 | 3.21 | 1.19 | 0.61 | 0.61 | 0 | 0.05 | 3.79 | 0.12 | 3.00 | 0.83 |
| 3.55 | 0.90 | 0.87 | 0.91 | 1.01 | 0.96 | 2.78 | 1.53 | 0.89 | 0.53 | 0.60 | 0.20 | 3.53 | 0.20 | 3.47 | 0.89 |
| 3.65 | 0.88 | 0.99 | 0.72 | 0.88 | 1.04 | 2.07 | 2.13 | 1.31 | 0.47 | 0.76 | 0.42 | 3.36 | 0.31 | 3.53 | 0.91 |
| 3.75 | 0.85 | 1.14 | 0.72 | 0.85 | 1.09 | 1.63 | 1.64 | 1.53 | 0.40 | 1.08 | 0.69 | 2.58 | 0.59 | 3.33 | 0.75 |
| 3.85 | 0.82 | 1.19 | 0.74 | 0.78 | 1.08 | 1.32 | 2.00 | 1.74 | 0.40 | 0.84 | 0.78 | 2.55 | 0.68 | 3.04 | 0.77 |
| 3.95 | 0.79 | 1.25 | 0.71 | 0.72 | 1.05 | 1.09 | 1.97 | 1.84 | 0.40 | 0 | 1.20 | 2.15 | 0.94 | 2.62 | 0.77 |
| 4.05 | 0.78 | 1.36 | 0.77 | 0.75 | 1.09 | 0.84 | 1.98 | 1.86 | 0.44 | 1.08 | 0.79 | 2.04 | 0.76 | 2.41 | 0.69 |
| 4.15 | 0.76 | 1.44 | 0.75 | 0.75 | 1.05 | 0.77 | 1.87 | 1.85 | 0.41 | 0.88 | 1.06 | 1.63 | 1.06 | 2.03 | 0.87 |
| 4.25 | 0.79 | 1.49 | 0.81 | 0.76 | 0.97 | 0.70 | 1.55 | 1.63 | 0.48 | 0.56 | 1.38 | 1.55 | 1.28 | 1.81 | 0.67 |
| 4.35 | 0.79 | 1.50 | 0.82 | 0.72 | 0.96 | 0.70 | 1.43 | 1.61 | 0.45 | 1.46 | 1.45 | 1.27 | 1.35 | 1.51 | 0.83 |
| 4.45 | 0.81 | 1.45 | 0.85 | 0.81 | 0.89 | 0.68 | 1.09 | 1.42 | 0.47 | 1.39 | 1.61 | 0.81 | 1.53 | 1.26 | 0.96 |
| 4.55 | 0.86 | 1.43 | 0.91 | 0.83 | 0.91 | 0.70 | 1.00 | 1.20 | 0.53 | 0.74 | 1.69 | 0.66 | 1.50 | 1.20 | 0.85 |
| 4.65 | 0.92 | 1.31 | 0.94 | 0.87 | 0.84 | 0.76 | 0.93 | 1.14 | 0.57 | 1.87 | 1.71 | 0.73 | 1.71 | 0.95 | 0.91 |
| 4.75 | 0.99 | 1.23 | 1.06 | 0.88 | 0.80 | 0.75 | 0.91 | 0.98 | 0.65 | 1.55 | 1.59 | 0.71 | 1.66 | 0.95 | 1.03 |
| 4.85 | 1.05 | 1.12 | 1.09 | 0.98 | 0.81 | 0.78 | 0.82 | 0.91 | 0.77 | 1.07 | 1.65 | 0.55 | 1.61 | 0.78 | 1.21 |
| 4.95 | 1.08 | 1.05 | 1.09 | 1.00 | 0.81 | 0.81 | 0.83 | 0.79 | 0.82 | 1.55 | 1.70 | 0.52 | 1.55 | 0.80 | 1.07 |
| 5.05 | 1.13 | 0.97 | 1.27 | 1.09 | 0.83 | 0.94 | 0.69 | 0.76 | 0.79 | 0.99 | 1.38 | 0.60 | 1.56 | 0.67 | 1.17 |
| 5.15 | 1.17 | 0.92 | 1.15 | 1.05 | 0.85 | 0.98 | 0.60 | 0.74 | 0.81 | 1.14 | 1.43 | 0.65 | 1.39 | 0.67 | 1.02 |
| 5.25 | 1.20 | 0.90 | 1.18 | 1.10 | 0.84 | 1.02 | 0.76 | 0.72 | 0.98 | 1.28 | 1.33 | 0.70 | 1.29 | 0.66 | 1.00 |
| 5.35 | 1.19 | 0.87 | 1.15 | 1.10 | 0.90 | 1.14 | 0.61 | 0.65 | 0.96 | 0.62 | 1.00 | 0.52 | 1.35 | 0.58 | 1.19 |
| 5.45 | 1.19 | 0.88 | 1.07 | 1.14 | 0.90 | 1.11 | 0.64 | 0.61 | 1.02 | 1.10 | 1.15 | 0.54 | 1.12 | 0.61 | 1.18 |
| 5.55 | 1.16 | 0.85 | 1.04 | 1.07 | 0.95 | 1.23 | 0.66 | 0.63 | 1.03 | 1.48 | 0.94 | 0.81 | 1.09 | 0.60 | 1.10 |
| 5.65 | 1.13 | 0.87 | 0.95 | 1.03 | 0.93 | 1.28 | 0.69 | 0.68 | 1.06 | 1.90 | 1.06 | 0.68 | 1.04 | 0.66 | 1.07 |
| 5.75 | 1.08 | 0.88 | 0.95 | 1.04 | 0.94 | 1.28 | 0.72 | 0.73 | 1.08 | 0.99 | 0.76 | 0.64 | 0.94 | 0.76 | 1.26 |
| 5.85 | 1.07 | 0.89 | 0.91 | 0.99 | 1.00 | 1.26 | 0.75 | 0.77 | 1.07 | 0.89 | 0.88 | 0.86 | 1.06 | 0.81 | 1.16 |
| 5.95 | 1.01 | 0.92 | 0.88 | 0.96 | 1.06 | 1.32 | 0.94 | 0.72 | 0.99 | 1.21 | 0.84 | 0.73 | 0.94 | 0.79 | 1.25 |

At 880 K:

| r (Å) | H–H | H–Mg | H–K | H–Rb | H–Au | Mg–Mg | Mg–K | Mg–Rb | Mg–Au | K–K | K–Rb | K–Au | Rb–Rb | Rb–Au | Au–Au |
| --- | --- | --- | --- | --- | --- | --- | --- | --- | --- | --- | --- | --- | --- | --- | --- |
| 1.35 | 0 | 0 | 0 | 0 | 0.01 | 0 | 0 | 0 | 0 | 0 | 0 | 0 | 0 | 0 | 0 |
| 1.45 | 0 | 0 | 0 | 0 | 0.31 | 0 | 0 | 0 | 0 | 0 | 0 | 0 | 0 | 0 | 0 |
| 1.55 | 0 | 0.18 | 0 | 0 | 4.05 | 0 | 0 | 0 | 0 | 0 | 0 | 0 | 0 | 0 | 0 |
| 1.65 | 0 | 1.80 | 0 | 0 | 8.49 | 0 | 0 | 0 | 0 | 0 | 0 | 0 | 0 | 0 | 0 |
| 1.75 | 0.01 | 5.16 | 0 | 0 | 4.96 | 0 | 0 | 0 | 0 | 0 | 0 | 0 | 0 | 0 | 0 |
| 1.85 | 0.01 | 6.90 | 0 | 0 | 1.79 | 0 | 0 | 0 | 0 | 0 | 0 | 0 | 0 | 0 | 0 |
| 1.95 | 0.03 | 5.89 | 0 | 0 | 0.59 | 0 | 0 | 0 | 0 | 0 | 0 | 0 | 0 | 0 | 0 |
| 2.05 | 0.08 | 3.80 | 0.03 | 0 | 0.35 | 0 | 0 | 0 | 0 | 0 | 0 | 0 | 0 | 0 | 0 |
| 2.15 | 0.21 | 2.38 | 0.14 | 0.02 | 0.28 | 0 | 0 | 0 | 0 | 0 | 0 | 0 | 0 | 0 | 0 |
| 2.25 | 0.41 | 1.39 | 0.49 | 0.10 | 0.22 | 0 | 0 | 0 | 0 | 0 | 0 | 0 | 0 | 0 | 0 |
| 2.35 | 0.70 | 0.95 | 0.95 | 0.29 | 0.20 | 0 | 0 | 0 | 0.04 | 0 | 0 | 0 | 0 | 0 | 0 |
| 2.45 | 1.05 | 0.71 | 1.54 | 0.63 | 0.24 | 0.01 | 0 | 0 | 0.49 | 0 | 0 | 0 | 0 | 0 | 0 |
| 2.55 | 1.38 | 0.52 | 1.89 | 1.13 | 0.23 | 0.03 | 0 | 0 | 1.40 | 0 | 0 | 0 | 0 | 0 | 0.05 |
| 2.65 | 1.66 | 0.48 | 2.00 | 1.51 | 0.26 | 0.18 | 0 | 0 | 2.03 | 0 | 0 | 0 | 0 | 0.01 | 0.23 |
| 2.75 | 1.82 | 0.44 | 1.99 | 1.77 | 0.34 | 0.62 | 0 | 0 | 2.26 | 0 | 0 | 0.04 | 0 | 0.01 | 0.72 |
| 2.85 | 1.91 | 0.41 | 1.93 | 1.80 | 0.33 | 1.24 | 0.02 | 0 | 2.05 | 0 | 0 | 0.35 | 0 | 0.09 | 0.80 |
| 2.95 | 1.86 | 0.40 | 1.66 | 1.77 | 0.42 | 1.90 | 0.07 | 0.01 | 1.82 | 0 | 0 | 0.45 | 0 | 0.21 | 1.10 |
| 3.05 | 1.76 | 0.48 | 1.40 | 1.72 | 0.50 | 2.45 | 0.14 | 0.04 | 1.46 | 0 | 0.04 | 1.08 | 0 | 0.60 | 1.11 |
| 3.15 | 1.65 | 0.49 | 1.24 | 1.52 | 0.58 | 2.78 | 0.33 | 0.11 | 1.19 | 0.26 | 0 | 1.69 | 0.02 | 1.25 | 1.03 |
| 3.25 | 1.56 | 0.56 | 1.16 | 1.30 | 0.68 | 2.94 | 0.69 | 0.22 | 0.89 | 0 | 0.06 | 2.45 | 0.02 | 1.88 | 1.08 |
| 3.35 | 1.38 | 0.63 | 0.99 | 1.27 | 0.77 | 3.10 | 0.86 | 0.39 | 0.82 | 0 | 0.06 | 2.66 | 0.09 | 2.35 | 0.72 |
| 3.45 | 1.11 | 0.72 | 0.96 | 1.07 | 0.94 | 2.85 | 1.15 | 0.74 | 0.68 | 0.43 | 0.33 | 3.10 | 0.18 | 3.10 | 0.70 |
| 3.55 | 0.93 | 0.82 | 0.91 | 1.04 | 0.97 | 2.32 | 1.95 | 1.04 | 0.61 | 0 | 0.23 | 2.67 | 0.33 | 3.23 | 1.12 |
| 3.65 | 0.88 | 0.87 | 0.84 | 0.90 | 1.08 | 1.87 | 2.03 | 1.42 | 0.51 | 0 | 0.49 | 2.58 | 0.28 | 2.98 | 0.78 |
| 3.75 | 0.84 | 1.00 | 0.77 | 0.91 | 1.18 | 1.53 | 2.14 | 1.72 | 0.51 | 1.11 | 0.73 | 2.54 | 0.35 | 3.12 | 0.94 |
| 3.85 | 0.78 | 1.09 | 0.82 | 0.83 | 1.10 | 1.19 | 2.02 | 1.84 | 0.49 | 0.70 | 0.94 | 1.77 | 0.60 | 2.61 | 0.79 |
| 3.95 | 0.77 | 1.17 | 0.79 | 0.80 | 1.16 | 0.86 | 2.44 | 1.94 | 0.42 | 0.66 | 1.27 | 1.72 | 0.69 | 2.17 | 0.70 |
| 4.05 | 0.77 | 1.24 | 0.71 | 0.79 | 1.19 | 0.72 | 1.97 | 1.89 | 0.45 | 1.58 | 1.19 | 1.32 | 0.86 | 2.28 | 0.71 |
| 4.15 | 0.73 | 1.30 | 0.86 | 0.80 | 1.11 | 0.61 | 1.77 | 1.92 | 0.45 | 1.05 | 1.41 | 1.35 | 1.09 | 1.84 | 0.92 |
| 4.25 | 0.77 | 1.38 | 0.87 | 0.79 | 1.07 | 0.66 | 1.77 | 1.80 | 0.51 | 0.57 | 1.40 | 1.15 | 1.28 | 1.73 | 0.96 |
| 4.35 | 0.78 | 1.40 | 0.92 | 0.81 | 1.05 | 0.67 | 1.59 | 1.66 | 0.52 | 0.68 | 1.45 | 0.98 | 1.25 | 1.50 | 0.82 |
| 4.45 | 0.79 | 1.34 | 0.85 | 0.85 | 0.94 | 0.65 | 1.32 | 1.52 | 0.63 | 2.35 | 1.69 | 0.72 | 1.51 | 1.43 | 0.97 |
| 4.55 | 0.85 | 1.33 | 0.99 | 0.83 | 0.94 | 0.61 | 1.15 | 1.33 | 0.60 | 1.88 | 1.77 | 0.83 | 1.37 | 1.11 | 0.87 |
| 4.65 | 0.88 | 1.28 | 0.94 | 0.88 | 0.85 | 0.68 | 0.97 | 1.27 | 0.68 | 1.81 | 1.47 | 0.84 | 1.48 | 1.01 | 0.92 |
| 4.75 | 0.94 | 1.16 | 1.02 | 0.96 | 0.84 | 0.71 | 1.12 | 1.11 | 0.74 | 1.15 | 1.64 | 0.59 | 1.25 | 0.97 | 1.18 |
| 4.85 | 0.97 | 1.09 | 1.19 | 0.99 | 0.86 | 0.69 | 0.90 | 1.07 | 0.82 | 1.10 | 1.37 | 0.49 | 1.36 | 0.77 | 0.96 |
| 4.95 | 1.04 | 1.01 | 1.09 | 1.03 | 0.82 | 0.79 | 0.83 | 0.92 | 0.84 | 0.95 | 1.34 | 0.61 | 1.33 | 0.82 | 1.11 |
| 5.05 | 1.08 | 0.98 | 1.14 | 1.08 | 0.80 | 0.88 | 0.86 | 0.81 | 0.91 | 0.82 | 1.40 | 0.53 | 1.40 | 0.83 | 1.13 |
| 5.15 | 1.12 | 0.90 | 1.15 | 1.11 | 0.84 | 0.84 | 0.73 | 0.79 | 0.99 | 0.68 | 0.95 | 0.62 | 1.37 | 0.63 | 1.24 |
| 5.25 | 1.14 | 0.85 | 1.16 | 1.13 | 0.84 | 0.94 | 0.69 | 0.77 | 0.99 | 0.56 | 1.07 | 0.52 | 1.30 | 0.72 | 1.25 |
| 5.35 | 1.15 | 0.86 | 1.16 | 1.16 | 0.86 | 1.03 | 0.70 | 0.77 | 0.98 | 0.45 | 1.27 | 0.76 | 1.10 | 0.65 | 1.14 |
| 5.45 | 1.14 | 0.86 | 1.12 | 1.15 | 0.93 | 1.03 | 0.77 | 0.76 | 1.05 | 0.35 | 0.97 | 0.54 | 1.22 | 0.62 | 1.25 |
| 5.55 | 1.13 | 0.83 | 1.13 | 1.14 | 0.92 | 1.10 | 0.76 | 0.74 | 1.05 | 1.09 | 1.03 | 0.66 | 1.13 | 0.63 | 1.21 |
| 5.65 | 1.12 | 0.85 | 1.07 | 1.08 | 0.95 | 1.13 | 0.93 | 0.74 | 1.04 | 0.49 | 1.06 | 0.82 | 0.89 | 0.75 | 1.16 |
| 5.75 | 1.09 | 0.87 | 1.05 | 1.10 | 1.00 | 1.14 | 0.79 | 0.75 | 1.09 | 0.24 | 0.86 | 0.56 | 1.12 | 0.76 | 1.15 |
| 5.85 | 1.06 | 0.88 | 1.06 | 1.05 | 1.00 | 1.17 | 0.95 | 0.77 | 1.04 | 0.38 | 1.03 | 0.79 | 0.81 | 0.77 | 1.15 |
| 5.95 | 1.04 | 0.91 | 0.98 | 1.00 | 1.03 | 1.16 | 0.87 | 0.80 | 1.04 | 0.37 | 0.89 | 1.23 | 0.91 | 0.76 | 0.98 |

At 990 K:

| r (Å) | H–H | H–Mg | H–K | H–Rb | H–Au | Mg–Mg | Mg–K | Mg–Rb | Mg–Au | K–K | K–Rb | K–Au | Rb–Rb | Rb–Au | Au–Au |
| --- | --- | --- | --- | --- | --- | --- | --- | --- | --- | --- | --- | --- | --- | --- | --- |
| 1.45 | 0 | 0.01 | 0 | 0 | 0.38 | 0 | 0 | 0 | 0 | 0 | 0 | 0 | 0 | 0 | 0 |
| 1.55 | 0 | 0.34 | 0 | 0 | 4.61 | 0 | 0 | 0 | 0 | 0 | 0 | 0 | 0 | 0 | 0 |
| 1.65 | 0 | 2.20 | 0 | 0 | 8.36 | 0 | 0 | 0 | 0 | 0 | 0 | 0 | 0 | 0 | 0 |
| 1.75 | 0 | 5.27 | 0 | 0 | 4.99 | 0 | 0 | 0 | 0 | 0 | 0 | 0 | 0 | 0 | 0 |
| 1.85 | 0.02 | 6.89 | 0 | 0 | 1.77 | 0 | 0 | 0 | 0 | 0 | 0 | 0 | 0 | 0 | 0 |
| 1.95 | 0.04 | 5.65 | 0.03 | 0 | 0.74 | 0 | 0 | 0 | 0 | 0 | 0 | 0 | 0 | 0 | 0 |
| 2.05 | 0.10 | 3.91 | 0.06 | 0 | 0.41 | 0 | 0 | 0 | 0 | 0 | 0 | 0 | 0 | 0 | 0 |
| 2.15 | 0.23 | 2.37 | 0.31 | 0.02 | 0.24 | 0 | 0 | 0 | 0 | 0 | 0 | 0 | 0 | 0 | 0 |
| 2.25 | 0.43 | 1.54 | 0.63 | 0.11 | 0.25 | 0 | 0 | 0 | 0.01 | 0 | 0 | 0 | 0 | 0 | 0 |
| 2.35 | 0.70 | 1.03 | 1.00 | 0.41 | 0.23 | 0 | 0 | 0 | 0.14 | 0 | 0 | 0 | 0 | 0 | 0 |
| 2.45 | 1.07 | 0.73 | 1.43 | 0.74 | 0.24 | 0 | 0 | 0 | 0.60 | 0 | 0 | 0 | 0 | 0 | 0 |
| 2.55 | 1.37 | 0.60 | 1.74 | 1.06 | 0.26 | 0.06 | 0 | 0 | 1.33 | 0 | 0 | 0 | 0 | 0 | 0.03 |
| 2.65 | 1.54 | 0.51 | 2.02 | 1.51 | 0.28 | 0.27 | 0 | 0 | 2.05 | 0 | 0 | 0 | 0 | 0 | 0.31 |
| 2.75 | 1.78 | 0.46 | 1.70 | 1.70 | 0.38 | 0.68 | 0 | 0 | 2.29 | 0 | 0 | 0 | 0 | 0.01 | 0.47 |
| 2.85 | 1.87 | 0.45 | 1.53 | 1.82 | 0.41 | 1.21 | 0 | 0 | 2.14 | 0 | 0 | 0.33 | 0 | 0.15 | 0.63 |
| 2.95 | 1.80 | 0.44 | 1.68 | 1.70 | 0.43 | 1.98 | 0.02 | 0.02 | 1.83 | 0 | 0.04 | 0.70 | 0.02 | 0.31 | 0.94 |
| 3.05 | 1.77 | 0.43 | 1.43 | 1.51 | 0.55 | 2.60 | 0.10 | 0.04 | 1.62 | 0.29 | 0 | 1.68 | 0.05 | 0.76 | 0.90 |
| 3.15 | 1.68 | 0.53 | 1.33 | 1.47 | 0.62 | 2.62 | 0.29 | 0.12 | 1.31 | 0 | 0.14 | 1.58 | 0.03 | 1.22 | 1.06 |
| 3.25 | 1.60 | 0.58 | 1.05 | 1.33 | 0.68 | 2.83 | 0.55 | 0.27 | 1.07 | 0.26 | 0.10 | 2.62 | 0.05 | 1.81 | 0.84 |
| 3.35 | 1.40 | 0.62 | 1.10 | 1.23 | 0.81 | 2.93 | 0.96 | 0.47 | 0.79 | 0.25 | 0.09 | 2.80 | 0.08 | 2.29 | 1.02 |
| 3.45 | 1.13 | 0.69 | 1.05 | 1.09 | 0.90 | 2.67 | 1.25 | 0.69 | 0.78 | 0.23 | 0.26 | 2.61 | 0.21 | 2.83 | 0.75 |
| 3.55 | 1.03 | 0.80 | 0.94 | 0.95 | 0.97 | 2.21 | 1.66 | 0.99 | 0.62 | 0 | 0.16 | 2.68 | 0.26 | 2.84 | 0.81 |
| 3.65 | 0.90 | 0.86 | 0.89 | 0.94 | 1.06 | 1.87 | 1.79 | 1.36 | 0.54 | 0.83 | 0.18 | 2.67 | 0.33 | 2.88 | 0.76 |
| 3.75 | 0.85 | 0.97 | 0.96 | 0.87 | 1.13 | 1.43 | 2.09 | 1.64 | 0.59 | 0.78 | 0.56 | 2.23 | 0.51 | 2.68 | 0.70 |
| 3.85 | 0.82 | 1.04 | 0.75 | 0.83 | 1.16 | 1.11 | 2.15 | 1.70 | 0.51 | 0.37 | 0.92 | 2.26 | 0.67 | 2.37 | 1.03 |
| 3.95 | 0.79 | 1.09 | 0.79 | 0.84 | 1.18 | 0.99 | 2.12 | 1.91 | 0.52 | 1.57 | 0.90 | 1.71 | 1.02 | 2.13 | 0.78 |
| 4.05 | 0.77 | 1.23 | 0.72 | 0.83 | 1.09 | 0.77 | 1.90 | 1.85 | 0.49 | 0.50 | 1.00 | 1.73 | 0.86 | 1.88 | 0.93 |
| 4.15 | 0.73 | 1.32 | 0.89 | 0.85 | 1.08 | 0.68 | 1.90 | 1.87 | 0.57 | 0.96 | 0.97 | 1.13 | 1.07 | 1.90 | 0.90 |
| 4.25 | 0.79 | 1.35 | 0.91 | 0.81 | 1.12 | 0.68 | 1.87 | 1.76 | 0.52 | 0.75 | 1.08 | 1.23 | 1.05 | 1.68 | 0.89 |
| 4.35 | 0.77 | 1.35 | 0.86 | 0.81 | 1.05 | 0.61 | 1.55 | 1.56 | 0.59 | 1.30 | 1.12 | 1.26 | 1.14 | 1.40 | 0.88 |
| 4.45 | 0.79 | 1.36 | 0.99 | 0.85 | 1.02 | 0.65 | 1.49 | 1.55 | 0.60 | 1.24 | 1.57 | 0.95 | 1.29 | 1.28 | 0.95 |
| 4.55 | 0.84 | 1.30 | 1.09 | 0.89 | 0.94 | 0.67 | 1.37 | 1.42 | 0.62 | 1.04 | 1.58 | 0.68 | 1.22 | 1.15 | 1.02 |
| 4.65 | 0.86 | 1.24 | 1.00 | 0.92 | 0.89 | 0.61 | 1.23 | 1.30 | 0.68 | 1.13 | 1.37 | 0.84 | 1.45 | 1.01 | 0.92 |
| 4.75 | 0.91 | 1.17 | 1.02 | 0.92 | 0.86 | 0.69 | 1.07 | 1.20 | 0.74 | 2.17 | 1.32 | 0.91 | 1.61 | 0.82 | 1.07 |
| 4.85 | 0.98 | 1.13 | 1.11 | 0.97 | 0.86 | 0.77 | 1.12 | 1.00 | 0.81 | 1.16 | 1.30 | 0.86 | 1.39 | 0.89 | 1.05 |
| 4.95 | 1.02 | 1.05 | 1.06 | 1.01 | 0.86 | 0.77 | 0.86 | 0.97 | 0.85 | 0.78 | 1.12 | 0.84 | 1.55 | 0.78 | 0.93 |
| 5.05 | 1.07 | 0.98 | 1.18 | 1.08 | 0.84 | 0.89 | 1.04 | 0.96 | 0.89 | 1.07 | 1.16 | 0.63 | 1.35 | 0.71 | 1.16 |
| 5.15 | 1.11 | 0.93 | 1.22 | 1.08 | 0.86 | 0.91 | 0.84 | 0.91 | 1.00 | 0.62 | 1.21 | 0.84 | 1.16 | 0.81 | 1.10 |
| 5.25 | 1.11 | 0.87 | 1.25 | 1.13 | 0.81 | 0.95 | 0.74 | 0.80 | 0.99 | 0.60 | 1.16 | 0.86 | 1.31 | 0.77 | 1.07 |
| 5.35 | 1.13 | 0.86 | 1.18 | 1.18 | 0.87 | 0.93 | 0.75 | 0.81 | 1.02 | 1.33 | 1.00 | 0.70 | 1.04 | 0.76 | 1.16 |
| 5.45 | 1.17 | 0.83 | 1.11 | 1.13 | 0.92 | 1.01 | 0.83 | 0.79 | 1.06 | 1.29 | 1.16 | 0.56 | 1.23 | 0.73 | 1.00 |
| 5.55 | 1.12 | 0.83 | 1.19 | 1.12 | 0.92 | 1.04 | 0.84 | 0.76 | 1.07 | 0.98 | 1.19 | 0.79 | 1.14 | 0.67 | 1.09 |
| 5.65 | 1.12 | 0.86 | 1.07 | 1.12 | 0.93 | 1.09 | 0.97 | 0.78 | 0.98 | 0.94 | 0.97 | 0.74 | 1.09 | 0.78 | 0.99 |
| 5.75 | 1.08 | 0.85 | 1.02 | 1.08 | 0.96 | 1.07 | 0.88 | 0.78 | 1.11 | 0.83 | 0.84 | 0.68 | 1.03 | 0.82 | 1.19 |
| 5.85 | 1.07 | 0.88 | 0.99 | 0.98 | 0.97 | 1.15 | 0.88 | 0.77 | 1.01 | 0.80 | 1.00 | 0.92 | 0.84 | 0.79 | 1.09 |
| 5.95 | 1.03 | 0.91 | 0.98 | 1.05 | 1.01 | 1.16 | 0.83 | 0.81 | 1.03 | 0.77 | 1.04 | 0.83 | 0.95 | 0.83 | 0.99 |

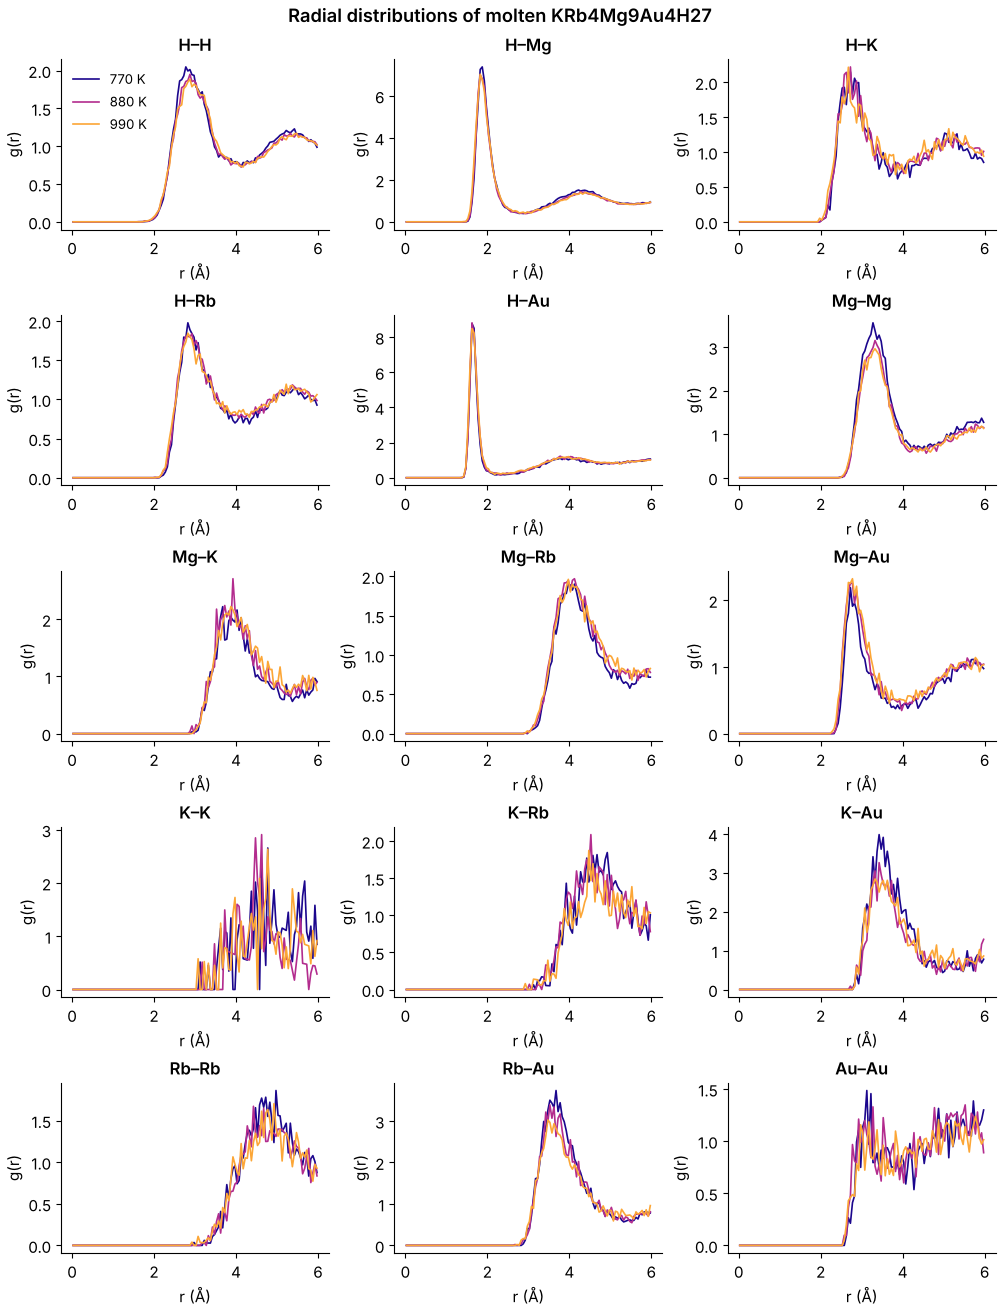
The radial distribution of each pair of elements in molten KRb4Mg9Au4H27, at 770, 880 and 990 K.

The number of neighbours is the integral of 4πr²ρ g(r) out to the minimum after the first peak, on the finer steps. A peak under 0.8 doesn't count, and a pair is left out unless g(r), smoothed, then falls to under 1 and under 0.6 of the peak within the range gathered.

| T (K) | Pair | Peak (Å) | Height | Minimum (Å) | Of the second round the first | Of the first round the second |
| --- | --- | --- | --- | --- | --- | --- |
| 770 | H–H | 2.78 | 2.0 | 4.15 | 10.18 | 10.18 |
| 880 | H–H | 2.88 | 1.9 | 4.15 | 9.73 | 9.73 |
| 990 | H–H | 2.88 | 1.9 | 4.15 | 9.32 | 9.32 |
| 770 | H–Mg | 1.88 | 7.4 | 2.90 | 1.79 | 5.36 |
| 880 | H–Mg | 1.83 | 7.0 | 2.95 | 1.73 | 5.20 |
| 990 | H–Mg | 1.83 | 7.0 | 2.95 | 1.70 | 5.09 |
| 770 | H–K | 2.73 | 2.2 | 3.95 | 0.31 | 8.27 |
| 880 | H–K | 2.73 | 2.2 | 4.05 | 0.33 | 8.81 |
| 990 | H–K | 2.68 | 2.2 | 4.05 | 0.31 | 8.38 |
| 770 | H–Rb | 2.83 | 2.0 | 4.00 | 1.24 | 8.35 |
| 880 | H–Rb | 2.93 | 1.8 | 4.20 | 1.40 | 9.44 |
| 990 | H–Rb | 2.83 | 1.8 | 4.35 | 1.45 | 9.78 |
| 770 | H–Au | 1.62 | 8.8 | 2.35 | 0.36 | 2.45 |
| 880 | H–Au | 1.62 | 8.8 | 2.35 | 0.38 | 2.53 |
| 990 | H–Au | 1.62 | 8.5 | 2.30 | 0.37 | 2.46 |
| 770 | Mg–Mg | 3.28 | 3.6 | 4.50 | 5.61 | 5.61 |
| 880 | Mg–Mg | 3.33 | 3.2 | 4.20 | 4.30 | 4.30 |
| 990 | Mg–Mg | 3.33 | 3.0 | 4.40 | 4.34 | 4.34 |
| 770 | Mg–K | 4.03 | 2.2 | 5.40 | 0.75 | 6.79 |
| 880 | Mg–K | 3.93 | 2.7 | 5.30 | 0.78 | 7.01 |
| 990 | Mg–K | 3.88 | 2.2 | 5.30 | 0.77 | 6.89 |
| 770 | Mg–Rb | 4.12 | 1.9 | 5.50 | 3.00 | 6.75 |
| 880 | Mg–Rb | 4.12 | 2.0 | 5.70 | 3.50 | 7.87 |
| 990 | Mg–Rb | 3.98 | 2.0 | 5.55 | 3.14 | 7.07 |
| 770 | Mg–Au | 2.73 | 2.2 | 3.85 | 0.81 | 1.83 |
| 880 | Mg–Au | 2.73 | 2.3 | 4.00 | 1.00 | 2.26 |
| 990 | Mg–Au | 2.78 | 2.3 | 4.00 | 1.01 | 2.28 |
| 770 | K–K | 3.88 | 1.3 | 3.95 | 0.08 | 0.08 |
| 880 | K–K | 4.03 | 1.6 | 4.30 | 0.15 | 0.15 |
| 770 | K–Rb | 4.67 | 1.8 | 5.85 | 3.97 | 0.99 |
| 880 | K–Rb | 4.53 | 2.1 | 5.75 | 3.62 | 0.91 |
| 990 | K–Rb | 4.48 | 1.9 | 5.75 | 3.14 | 0.79 |
| 770 | K–Au | 3.43 | 4.0 | 5.00 | 3.47 | 0.87 |
| 880 | K–Au | 3.43 | 3.3 | 4.85 | 2.66 | 0.67 |
| 990 | K–Au | 3.33 | 2.8 | 5.50 | 3.46 | 0.87 |
| 770 | Rb–Rb | 4.73 | 1.8 | 5.80 | 3.87 | 3.87 |
| 770 | Rb–Au | 3.68 | 3.7 | 5.40 | 4.19 | 4.19 |
| 880 | Rb–Au | 3.53 | 3.4 | 5.50 | 4.02 | 4.02 |
| 990 | Rb–Au | 3.48 | 3.0 | 5.55 | 3.76 | 3.76 |
| 770 | Au–Au | 3.12 | 1.5 | 4.30 | 1.05 | 1.05 |

## Diffusion

The mean squared displacement of H, in Å²:

| Time (ps) | 770 K | 880 K | 990 K |
| --- | --- | --- | --- |
| 0.1 | 0.80 | 0.95 | 1.23 |
| 0.2 | 1.18 | 1.45 | 1.96 |
| 0.3 | 1.50 | 1.88 | 2.60 |
| 0.5 | 2.10 | 2.71 | 3.84 |
| 0.7 | 2.62 | 3.46 | 5.01 |
| 1.1 | 3.47 | 4.80 | 7.10 |
| 1.7 | 4.59 | 6.60 | 10.02 |
| 2.5 | 6.01 | 8.88 | 13.70 |
| 3.8 | 8.12 | 12.51 | 19.59 |
| 5.0 | 10.07 | 15.71 | 24.73 |
| 6.2 | 12.02 | 19.07 | 29.96 |
| 7.5 | 14.12 | 22.07 | 35.74 |
| 8.8 | 16.33 | 25.26 | 41.44 |
| 10.0 | 18.49 | 27.95 | 46.84 |

The mean squared displacement of Mg, in Å²:

| Time (ps) | 770 K | 880 K | 990 K |
| --- | --- | --- | --- |
| 0.1 | 0.35 | 0.40 | 0.49 |
| 0.2 | 0.54 | 0.67 | 0.89 |
| 0.3 | 0.67 | 0.87 | 1.21 |
| 0.5 | 0.93 | 1.27 | 1.85 |
| 0.7 | 1.15 | 1.65 | 2.46 |
| 1.1 | 1.56 | 2.34 | 3.62 |
| 1.7 | 2.11 | 3.31 | 5.34 |
| 2.5 | 2.85 | 4.64 | 7.55 |
| 3.8 | 4.05 | 6.64 | 11.37 |
| 5.0 | 5.19 | 8.49 | 14.78 |
| 6.2 | 6.36 | 10.20 | 18.01 |
| 7.5 | 7.49 | 11.93 | 21.66 |
| 8.8 | 8.74 | 13.90 | 25.32 |
| 10.0 | 9.87 | 15.15 | 29.60 |

The mean squared displacement of K, in Å²:

| Time (ps) | 770 K | 880 K | 990 K |
| --- | --- | --- | --- |
| 0.1 | 0.40 | 0.44 | 0.49 |
| 0.2 | 0.95 | 1.04 | 1.25 |
| 0.3 | 1.22 | 1.36 | 1.80 |
| 0.5 | 1.61 | 1.80 | 2.63 |
| 0.7 | 1.93 | 2.23 | 3.43 |
| 1.1 | 2.55 | 3.05 | 4.84 |
| 1.7 | 3.26 | 4.34 | 6.96 |
| 2.5 | 4.36 | 5.94 | 9.78 |
| 3.8 | 5.92 | 8.69 | 14.70 |
| 5.0 | 7.04 | 11.27 | 18.75 |
| 6.2 | 7.99 | 13.94 | 24.45 |
| 7.5 | 8.88 | 16.62 | 29.80 |
| 8.8 | 9.24 | 20.57 | 34.64 |
| 10.0 | 10.33 | 22.67 | 37.62 |

The mean squared displacement of Rb, in Å²:

| Time (ps) | 770 K | 880 K | 990 K |
| --- | --- | --- | --- |
| 0.1 | 0.20 | 0.23 | 0.26 |
| 0.2 | 0.62 | 0.72 | 0.83 |
| 0.3 | 1.00 | 1.19 | 1.42 |
| 0.5 | 1.43 | 1.80 | 2.35 |
| 0.7 | 1.74 | 2.24 | 3.10 |
| 1.1 | 2.31 | 3.10 | 4.49 |
| 1.7 | 3.03 | 4.26 | 6.53 |
| 2.5 | 3.99 | 5.76 | 9.16 |
| 3.8 | 5.34 | 8.10 | 13.73 |
| 5.0 | 6.63 | 10.09 | 17.82 |
| 6.2 | 7.98 | 12.03 | 21.61 |
| 7.5 | 9.35 | 14.07 | 25.76 |
| 8.8 | 10.42 | 15.67 | 28.80 |
| 10.0 | 11.14 | 17.33 | 31.67 |

The mean squared displacement of Au, in Å²:

| Time (ps) | 770 K | 880 K | 990 K |
| --- | --- | --- | --- |
| 0.1 | 0.09 | 0.10 | 0.12 |
| 0.2 | 0.32 | 0.35 | 0.41 |
| 0.3 | 0.60 | 0.67 | 0.81 |
| 0.5 | 1.17 | 1.34 | 1.73 |
| 0.7 | 1.64 | 1.94 | 2.64 |
| 1.1 | 2.27 | 2.92 | 4.33 |
| 1.7 | 3.08 | 4.17 | 6.67 |
| 2.5 | 4.15 | 5.84 | 9.81 |
| 3.8 | 5.75 | 8.36 | 15.02 |
| 5.0 | 7.16 | 10.91 | 19.45 |
| 6.2 | 8.58 | 13.38 | 23.90 |
| 7.5 | 10.41 | 16.21 | 28.75 |
| 8.8 | 12.16 | 19.09 | 33.97 |
| 10.0 | 13.97 | 21.78 | 39.55 |

D is a sixth of the slope between a tenth and four tenths of the run, with an error from resampling the atoms. The table has it in 10⁻⁵ cm²/s, which is a tenth of an Å²/ps.

| Element | 770 K | 880 K | 990 K |
| --- | --- | --- | --- |
| H | 2.76 ± 0.13 | 4.24 ± 0.21 | 7.34 ± 0.33 |
| Mg | 1.56 ± 0.12 | 2.36 ± 0.17 | 4.81 ± 0.34 |
| K | 1.25 ± 0.34 | 3.78 ± 0.45 | 6.40 ± 1.84 |
| Rb | 1.63 ± 0.23 | 2.56 ± 0.28 | 5.03 ± 0.57 |
| Au | 2.17 ± 0.31 | 3.55 ± 0.38 | 6.50 ± 1.00 |

## Viscosity

The viscosity is V/kT times the integral of a shear stress's correlation with itself. Five independent shear stresses were followed, each in two halves of the run, and the error is the standard error of those ten. The table has the integral in mPa s against its upper limit.

| Limit (ps) | 770 K | 880 K | 990 K |
| --- | --- | --- | --- |
| 0.2 | 1.01 ± 0.08 | 0.80 ± 0.07 | 0.67 ± 0.05 |
| 0.4 | 1.44 ± 0.13 | 1.09 ± 0.11 | 0.84 ± 0.09 |
| 0.6 | 1.69 ± 0.18 | 1.30 ± 0.14 | 0.95 ± 0.14 |
| 0.8 | 1.92 ± 0.24 | 1.45 ± 0.18 | 1.01 ± 0.19 |
| 1.0 | 2.17 ± 0.30 | 1.56 ± 0.23 | 1.06 ± 0.25 |
| 1.2 | 2.31 ± 0.36 | 1.66 ± 0.27 | 1.08 ± 0.29 |
| 1.4 | 2.40 ± 0.38 | 1.74 ± 0.31 | 1.03 ± 0.32 |
| 1.6 | 2.37 ± 0.43 | 1.83 ± 0.35 | 1.01 ± 0.36 |
| 1.8 | 2.42 ± 0.49 | 1.90 ± 0.38 | 1.05 ± 0.39 |
| 2.0 | 2.54 ± 0.53 | 1.94 ± 0.41 | 1.07 ± 0.40 |
| 2.2 | 2.63 ± 0.55 | 2.02 ± 0.43 | 1.13 ± 0.41 |
| 2.4 | 2.64 ± 0.57 | 2.10 ± 0.46 | 1.17 ± 0.43 |
| 2.6 | 2.60 ± 0.58 | 2.08 ± 0.47 | 1.20 ± 0.44 |
| 2.8 | 2.65 ± 0.57 | 2.11 ± 0.49 | 1.24 ± 0.46 |
| 3.0 | 2.71 ± 0.57 | 2.14 ± 0.49 | 1.26 ± 0.46 |
| 3.2 | 2.78 ± 0.58 | 2.16 ± 0.52 | 1.29 ± 0.45 |
| 3.4 | 2.75 ± 0.60 | 2.13 ± 0.56 | 1.32 ± 0.45 |
| 3.6 | 2.69 ± 0.65 | 2.17 ± 0.62 | 1.29 ± 0.45 |
| 3.8 | 2.62 ± 0.70 | 2.22 ± 0.65 | 1.27 ± 0.46 |
| 4.0 | 2.62 ± 0.74 | 2.16 ± 0.67 | 1.23 ± 0.47 |

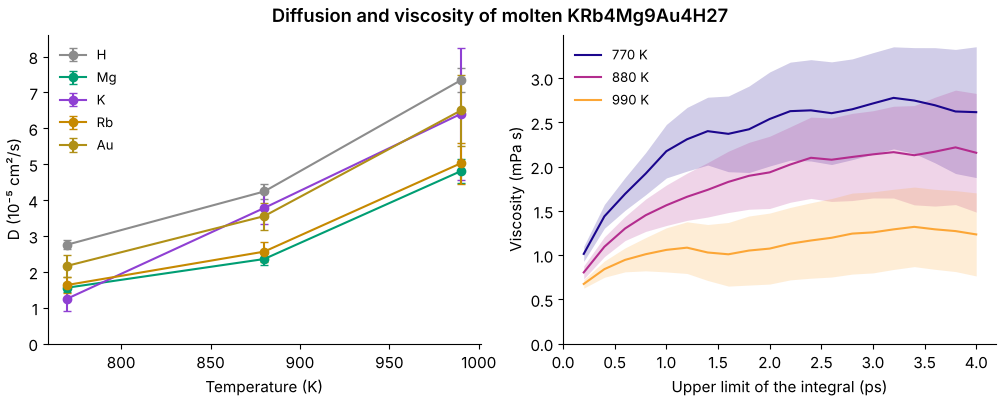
Each element's diffusion coefficient in molten KRb4Mg9Au4H27 against temperature (left), and the Green–Kubo integral of its shear stress with its standard error (right). Its noise grows with the limit, so a viscosity is read from the first stretch that rises by under 15%, if there is one, and leaves out any later drift.

Noise grows with the limit, so the value taken is the mean over the first stretch, from 0.6, 1, 1.4 or 2 ps to twice that, in which the integral rises by under 15%. Half that stretch's change is added to its error in quadrature. Failing such a stretch the last is used, and gives only a lower limit if the rise is larger than the error. At 770 K it is 2.53 ± 0.53 mPa s, from 1.4 to 2.8 ps. At 880 K it is 2.11 ± 0.54 mPa s, from 2 to 4 ps. At 990 K it is 1.03 ± 0.23 mPa s, from 0.6 to 1.2 ps.
